# Photoelasticity: Si3SnGeO9, polymorph F1

The nominal charges in Si3SnGeO9 are Si +4, Sn +2, Ge +4 and O -2.

## Ordering F1-28 (P1)

It stands for 66% of the polymorph at 300 K. Its modes are its own, so what follows isn't averaged with other orderings.

The modes are from r²SCAN+rVV10, and the response to a field from r²SCAN, in our DFT code.

A strain changes the refractive indices. The photoelastic tensor p is the slope of the inverse of ε∞ against the strain.

The relaxed cell was strained in each of the six ways, in both senses, with the atoms held at their fractional places. The stress in GPa, positive in tension, and the forces in eV/Å are from r²SCAN+rVV10 on a mesh of 6×4×2 k-points. ε∞ is from r²SCAN on a mesh of 4×3×1. Shears are engineering strains, and tensors are listed as xx, yy, zz, yz, xz and xy. Our DFT code returned:

```
strain xx +1%
stress 2.9990 1.0077 0.7920 -0.3525 0.1246 0.1293
ε∞ 2.824019 2.843609 2.767360 -0.013709 -0.016552 0.037856
O1 0.02160 -0.09066 -0.09827
O2 -0.01305 -0.10567 -0.12266
O3 -0.06662 0.04682 0.02119
O4 -0.32501 -0.06481 -0.09813
O5 0.06031 0.00820 -0.05067
O6 -0.06200 -0.00618 0.05124
O7 -0.01647 0.08790 0.09488
O8 0.01564 0.10573 0.12262
O9 0.06473 -0.05457 -0.01970
O10 0.27938 0.06113 0.10399
O11 0.22121 0.02650 0.12770
O12 -0.22273 -0.02302 -0.10430
O13 0.08927 0.00496 0.00981
O14 -0.07216 -0.01188 -0.00876
O15 0.02258 0.00478 0.02657
O16 -0.03021 -0.00187 -0.02825
O17 -0.07715 -0.03843 0.01184
O18 0.06680 0.02995 -0.01863
O19 0.01520 -0.09281 -0.11146
O20 -0.01261 -0.09929 -0.12740
O21 -0.06731 0.05342 0.03617
O22 -0.26000 -0.07917 -0.11095
O23 0.06988 -0.00018 -0.06397
O24 -0.07170 -0.00125 0.06252
O25 -0.06168 0.09827 0.10079
O26 0.01115 0.09847 0.12474
O27 0.07567 -0.05869 -0.03388
O28 0.26699 0.07139 0.10525
O29 0.21890 0.03357 0.13565
O30 -0.22879 -0.03194 -0.13468
O31 0.09121 0.03119 0.02490
O32 -0.08124 -0.02964 -0.01598
O33 0.05833 0.00518 0.04885
O34 -0.03385 -0.00558 -0.03978
O35 -0.04964 -0.02971 0.01525
O36 0.05603 0.03377 -0.00837
Si1 -0.16886 -0.20851 -0.03330
Si2 -0.00908 0.19560 -0.14000
Si3 0.00696 -0.20137 0.14525
Si4 0.21331 -0.09090 0.23230
Si5 -0.19743 0.13303 -0.24660
Si6 -0.00047 0.20023 -0.15903
Si7 -0.00278 -0.19266 0.14899
Si8 -0.16893 -0.21549 -0.03285
Si9 0.18652 0.21598 0.02378
Si10 0.01431 -0.17862 0.08807
Si11 0.17376 -0.11399 0.26329
Si12 -0.19112 0.12455 -0.25967
Ge1 0.20272 0.18388 0.02400
Ge2 -0.00585 0.15585 -0.09411
Ge3 0.00855 0.16143 -0.11053
Ge4 -0.00353 -0.14346 0.11541
Sn1 -0.18902 -0.02901 0.03310
Sn2 0.17886 0.02370 -0.03734
Sn3 -0.19829 -0.02146 0.04786
Sn4 0.19771 0.02531 -0.03674

strain xx -1%
stress -3.1761 -1.0872 -0.8594 0.3769 -0.1451 -0.1505
ε∞ 2.800180 2.849563 2.773888 -0.012980 -0.016358 0.038945
O1 -0.02565 0.10105 0.10735
O2 0.01412 0.11349 0.13113
O3 0.06635 -0.04471 -0.02162
O4 0.35600 0.07203 0.10843
O5 -0.06129 -0.00684 0.05131
O6 0.06316 0.00525 -0.05235
O7 0.01997 -0.09808 -0.10436
O8 -0.01616 -0.11359 -0.13094
O9 -0.06395 0.05031 0.01673
O10 -0.30829 -0.06293 -0.11538
O11 -0.25055 -0.03546 -0.13309
O12 0.25814 0.03487 0.10835
O13 -0.08855 -0.00519 -0.01160
O14 0.07128 0.01279 0.01058
O15 -0.01752 -0.00731 -0.02174
O16 0.02502 0.00327 0.02392
O17 0.08664 0.04393 -0.01336
O18 -0.07701 -0.03708 0.02575
O19 -0.01748 0.10327 0.12359
O20 0.01832 0.10908 0.13707
O21 0.06968 -0.05705 -0.03855
O22 0.28647 0.08388 0.12288
O23 -0.07328 -0.00032 0.07128
O24 0.07398 0.00008 -0.07051
O25 0.06218 -0.10691 -0.11283
O26 -0.01164 -0.10679 -0.13692
O27 -0.07818 0.06318 0.03644
O28 -0.29603 -0.07452 -0.11699
O29 -0.24580 -0.04367 -0.14275
O30 0.25853 0.04202 0.14107
O31 -0.09263 -0.03592 -0.02563
O32 0.08114 0.03120 0.01646
O33 -0.05546 -0.00528 -0.04604
O34 0.03284 0.00606 0.03883
O35 0.05751 0.03946 -0.02256
O36 -0.06460 -0.04378 0.01598
Si1 0.19819 0.22627 0.03287
Si2 0.01179 -0.21400 0.14805
Si3 -0.01067 0.21974 -0.15521
Si4 -0.24403 0.09496 -0.24619
Si5 0.22542 -0.14300 0.26169
Si6 0.00060 -0.21464 0.16895
Si7 0.00301 0.20669 -0.15971
Si8 0.19903 0.23693 0.02858
Si9 -0.21872 -0.23969 -0.01980
Si10 -0.01884 0.19431 -0.09434
Si11 -0.19890 0.11992 -0.28242
Si12 0.21886 -0.13156 0.27853
Ge1 -0.23622 -0.19986 -0.02515
Ge2 0.00830 -0.16803 0.10174
Ge3 -0.00809 -0.17582 0.11805
Ge4 0.00301 0.15545 -0.12143
Sn1 0.20008 0.03050 -0.03452
Sn2 -0.18946 -0.02336 0.04108
Sn3 0.21043 0.02479 -0.05150
Sn4 -0.21108 -0.02940 0.04080

strain yy +1%
stress 1.0086 3.0054 0.7172 0.1537 -0.0828 -0.1857
ε∞ 2.808315 2.855835 2.765896 -0.014322 -0.017536 0.035965
O1 0.07340 -0.11924 0.00266
O2 -0.11117 -0.16612 0.00596
O3 -0.11030 0.28083 0.01531
O4 0.11848 -0.23857 0.03748
O5 0.01088 0.07383 0.07021
O6 -0.00997 -0.06842 -0.06279
O7 -0.06680 0.11148 -0.00712
O8 0.11177 0.16947 -0.00510
O9 0.11962 -0.31345 -0.02599
O10 -0.13956 0.24833 -0.03311
O11 0.00935 -0.05924 0.07384
O12 0.00913 0.08596 -0.08074
O13 0.21836 -0.01212 0.08137
O14 -0.19732 0.03143 -0.07606
O15 0.01041 -0.01104 -0.02984
O16 -0.01151 0.00341 0.03595
O17 -0.01050 0.04311 -0.07792
O18 0.00978 -0.07615 0.09060
O19 0.09465 -0.13505 -0.00646
O20 -0.10335 -0.14277 -0.00840
O21 -0.11643 0.20380 0.01374
O22 0.14140 -0.24721 0.02722
O23 0.00617 0.09998 0.08524
O24 -0.01163 -0.09892 -0.08731
O25 -0.08829 0.14156 0.00695
O26 0.11593 0.17335 0.01143
O27 0.12399 -0.18656 -0.01146
O28 -0.14008 0.24342 -0.02932
O29 0.01984 -0.04449 0.06386
O30 -0.01496 0.05073 -0.06755
O31 0.21168 -0.11500 0.11223
O32 -0.19716 0.05377 -0.10393
O33 0.00928 0.00587 -0.04162
O34 -0.00412 0.01305 0.04673
O35 -0.01712 0.06368 -0.09288
O36 0.01564 -0.06537 0.09544
Si1 0.11881 -0.02006 0.05079
Si2 -0.16334 -0.29461 -0.06226
Si3 0.15892 0.29860 0.06201
Si4 -0.14938 0.31588 -0.00002
Si5 0.13096 -0.33977 0.00055
Si6 0.19240 -0.18020 -0.16607
Si7 -0.19929 0.18585 0.15731
Si8 0.11950 -0.01679 0.02595
Si9 -0.12105 0.01004 -0.01786
Si10 0.18395 0.26810 0.04863
Si11 -0.12199 0.31057 -0.05678
Si12 0.11338 -0.32858 0.05217
Ge1 -0.12345 0.04494 -0.05610
Ge2 -0.20158 -0.22368 -0.05289
Ge3 0.21310 -0.14684 -0.13797
Ge4 -0.23260 0.11747 0.12854
Sn1 -0.12283 0.01651 0.04570
Sn2 0.12110 -0.01818 -0.05659
Sn3 -0.10964 0.05218 0.04047
Sn4 0.11353 -0.04878 -0.03422

strain yy -1%
stress -1.0862 -3.1963 -0.7744 -0.1780 0.0867 0.2055
ε∞ 2.815493 2.837872 2.775239 -0.012376 -0.015414 0.040898
O1 -0.08029 0.12658 -0.00323
O2 0.11938 0.17284 -0.00756
O3 0.11952 -0.30713 -0.02346
O4 -0.13332 0.25731 -0.04395
O5 -0.01101 -0.07444 -0.07234
O6 0.01041 0.06921 0.06418
O7 0.07364 -0.11885 0.00754
O8 -0.11914 -0.17629 0.00669
O9 -0.12935 0.33856 0.03062
O10 0.15409 -0.26190 0.03723
O11 -0.00893 0.06132 -0.07357
O12 -0.00597 -0.08567 0.08194
O13 -0.24272 0.01189 -0.09224
O14 0.21981 -0.03382 0.08660
O15 -0.00754 0.01572 0.03747
O16 0.00810 -0.00770 -0.04327
O17 0.01262 -0.04353 0.08387
O18 -0.01353 0.07476 -0.09251
O19 -0.10276 0.14510 0.01000
O20 0.11395 0.15088 0.00994
O21 0.12877 -0.22855 -0.02229
O22 -0.15578 0.26138 -0.03109
O23 -0.00838 -0.10325 -0.08212
O24 0.01327 0.10035 0.08357
O25 0.09141 -0.14849 -0.01020
O26 -0.12491 -0.18366 -0.01600
O27 -0.13679 0.20927 0.01937
O28 0.15334 -0.25667 0.03317
O29 -0.01903 0.04493 -0.06383
O30 0.01525 -0.05107 0.06736
O31 -0.23749 0.12163 -0.12498
O32 0.22013 -0.05997 0.11583
O33 -0.00688 -0.00185 0.04861
O34 0.00421 -0.01776 -0.05179
O35 0.02258 -0.05732 0.09247
O36 -0.02067 0.05994 -0.09486
Si1 -0.13026 0.02742 -0.05619
Si2 0.17905 0.32775 0.06447
Si3 -0.17559 -0.33335 -0.06568
Si4 0.16566 -0.35328 0.00577
Si5 -0.14623 0.38042 -0.00718
Si6 -0.21223 0.20600 0.17609
Si7 0.21946 -0.21195 -0.16748
Si8 -0.12873 0.02740 -0.03400
Si9 0.13034 -0.02288 0.02508
Si10 -0.20204 -0.29829 -0.05238
Si11 0.13617 -0.34873 0.06585
Si12 -0.12582 0.37039 -0.06104
Ge1 0.13380 -0.05545 0.06065
Ge2 0.22162 0.24771 0.05827
Ge3 -0.23159 0.16368 0.14666
Ge4 0.25368 -0.12923 -0.13469
Sn1 0.13182 -0.02008 -0.04845
Sn2 -0.13070 0.02278 0.06267
Sn3 0.11727 -0.05705 -0.04344
Sn4 -0.12165 0.05299 0.03784

strain zz +1%
stress 0.7934 0.7166 3.1881 0.1239 -0.1957 0.1267
ε∞ 2.810186 2.842414 2.782775 -0.014744 -0.018448 0.037879
O1 -0.07316 0.02345 -0.11956
O2 0.11934 0.04384 -0.16909
O3 -0.02704 -0.10799 -0.26045
O4 -0.05431 -0.03446 -0.02403
O5 0.12596 0.16383 -0.06723
O6 -0.13483 -0.16235 0.04024
O7 0.06862 -0.02123 0.10823
O8 -0.12084 -0.04533 0.17483
O9 0.04159 0.10323 0.22858
O10 0.06224 0.03259 0.03376
O11 -0.09756 -0.06280 0.17146
O12 0.09606 0.08402 -0.18699
O13 0.01846 -0.00380 0.03357
O14 -0.01595 0.00225 -0.03148
O15 0.09658 0.04966 0.35807
O16 -0.10020 -0.04828 -0.34906
O17 0.07622 0.16326 -0.29699
O18 -0.07375 -0.17227 0.34080
O19 -0.09556 0.02388 -0.14538
O20 0.13443 0.04904 -0.21607
O21 -0.03230 -0.10891 -0.28279
O22 -0.06963 -0.03748 -0.04260
O23 0.12566 0.18478 0.00939
O24 -0.14060 -0.16822 -0.01304
O25 0.07578 -0.03060 0.11972
O26 -0.12412 -0.03828 0.18021
O27 0.03599 0.10504 0.28346
O28 0.06379 0.03334 0.02807
O29 -0.10940 -0.06187 0.18664
O30 0.11122 0.06450 -0.18414
O31 0.01841 -0.01197 0.03374
O32 -0.02091 0.00947 -0.03443
O33 0.11908 0.04984 0.30862
O34 -0.10928 -0.03709 -0.26098
O35 0.06147 0.17773 -0.33437
O36 -0.07155 -0.17918 0.33803
Si1 0.10351 0.31585 -0.04116
Si2 0.21466 0.10814 0.22660
Si3 -0.21140 -0.11314 -0.23009
Si4 -0.04798 -0.23675 -0.25920
Si5 0.04342 0.22342 0.28710
Si6 -0.17397 -0.01235 0.30638
Si7 0.18953 0.01206 -0.29973
Si8 0.10651 0.31535 -0.02620
Si9 -0.10532 -0.31622 0.03829
Si10 -0.23826 -0.10581 -0.19455
Si11 -0.03250 -0.22258 -0.22531
Si12 0.04955 0.22302 0.22686
Ge1 -0.11688 -0.29847 0.02551
Ge2 0.23836 0.09174 0.19739
Ge3 -0.21236 -0.03233 0.22803
Ge4 0.21857 0.01945 -0.21328
Sn1 -0.07926 0.02989 0.04439
Sn2 0.08376 -0.02494 -0.05790
Sn3 -0.08024 0.03069 0.03621
Sn4 0.07039 -0.03868 -0.02806

strain zz -1%
stress -0.8580 -0.7753 -3.4061 -0.1483 0.2093 -0.1466
ε∞ 2.813583 2.850663 2.759060 -0.012037 -0.014514 0.038893
O1 0.07679 -0.02405 0.12455
O2 -0.12594 -0.04651 0.17467
O3 0.02694 0.12286 0.27978
O4 0.05349 0.03767 0.02136
O5 -0.14104 -0.17919 0.08026
O6 0.15095 0.17860 -0.04948
O7 -0.07156 0.02136 -0.11306
O8 0.12841 0.04798 -0.18052
O9 -0.04240 -0.12012 -0.25034
O10 -0.06206 -0.03195 -0.03274
O11 0.10247 0.06532 -0.17472
O12 -0.09758 -0.08535 0.19265
O13 -0.01709 0.00187 -0.03558
O14 0.01457 -0.00010 0.03371
O15 -0.10437 -0.05389 -0.38820
O16 0.10782 0.05169 0.37859
O17 -0.08228 -0.17813 0.31962
O18 0.07805 0.18447 -0.36002
O19 0.10181 -0.02336 0.15515
O20 -0.14054 -0.05051 0.22712
O21 0.03566 0.11857 0.30252
O22 0.06979 0.03784 0.04148
O23 -0.14277 -0.20479 0.00237
O24 0.15806 0.18429 0.00061
O25 -0.08456 0.03332 -0.12752
O26 0.13317 0.03925 -0.19232
O27 -0.03976 -0.11423 -0.30354
O28 -0.06484 -0.03256 -0.02684
O29 0.11652 0.06359 -0.19195
O30 -0.11707 -0.06623 0.18869
O31 -0.01943 0.00680 -0.03475
O32 0.02042 -0.00715 0.03528
O33 -0.12950 -0.05161 -0.33282
O34 0.12199 0.03802 0.28634
O35 -0.06398 -0.18654 0.35102
O36 0.07504 0.18874 -0.35439
Si1 -0.11106 -0.34448 0.04016
Si2 -0.23603 -0.11762 -0.26102
Si3 0.23127 0.12283 0.26376
Si4 0.05474 0.25741 0.28698
Si5 -0.05029 -0.24433 -0.31967
Si6 0.19033 0.01320 -0.34803
Si7 -0.20775 -0.01299 0.33790
Si8 -0.11245 -0.34125 0.01865
Si9 0.11117 0.34016 -0.03081
Si10 0.26215 0.11411 0.21840
Si11 0.03818 0.24088 0.24752
Si12 -0.05614 -0.24138 -0.24874
Ge1 0.12432 0.32617 -0.02596
Ge2 -0.26132 -0.09773 -0.22023
Ge3 0.23367 0.03292 -0.25611
Ge4 -0.24071 -0.01793 0.24080
Sn1 0.08491 -0.03429 -0.04580
Sn2 -0.08996 0.02976 0.06219
Sn3 0.08523 -0.03332 -0.03664
Sn4 -0.07545 0.04190 0.02971

strain yz +2%
stress -0.7574 0.2933 0.2154 1.9493 0.3643 -0.1891
ε∞ 2.807673 2.842169 2.771829 -0.002156 -0.014869 0.034210
O1 0.05161 -0.04584 0.07022
O2 -0.03430 -0.02025 0.02051
O3 -0.07303 -0.02951 -0.20906
O4 -0.03306 0.04284 -0.08510
O5 0.00822 0.16432 0.37899
O6 -0.00702 -0.15099 -0.37205
O7 -0.04139 0.03185 -0.06447
O8 0.03466 0.02221 -0.02013
O9 0.08203 -0.00640 0.17514
O10 0.01081 -0.03372 0.09459
O11 0.19575 0.21356 -0.14111
O12 -0.18032 -0.22801 0.19832
O13 0.00661 0.19027 0.01087
O14 -0.01198 -0.17881 -0.01086
O15 0.04454 0.01276 0.08577
O16 -0.04831 -0.00430 -0.08596
O17 -0.07323 -0.21197 0.35262
O18 0.06422 0.26065 -0.38170
O19 0.07130 -0.07004 0.06178
O20 -0.06737 -0.06168 0.03980
O21 -0.08340 -0.04546 -0.22501
O22 -0.01538 0.00921 -0.09927
O23 -0.02953 0.20364 0.43426
O24 0.00707 -0.20406 -0.38944
O25 -0.08134 0.07162 -0.07373
O26 0.06049 0.05871 -0.01318
O27 0.08839 0.04588 0.22043
O28 0.01557 -0.02167 0.09208
O29 0.18471 0.19186 -0.13260
O30 -0.18990 -0.20634 0.14038
O31 0.00038 0.26036 -0.02421
O32 0.00510 -0.24499 -0.00240
O33 0.05563 -0.00841 0.08741
O34 -0.04578 0.04254 -0.05712
O35 -0.04984 -0.25756 0.39089
O36 0.06440 0.26411 -0.39605
Si1 -0.18687 0.07286 0.67205
Si2 -0.04461 -0.12481 0.15863
Si3 0.03701 0.13439 -0.17604
Si4 0.15900 -0.00175 -0.50532
Si5 -0.14290 0.00017 0.48052
Si6 0.12365 -0.35336 0.00777
Si7 -0.12362 0.33438 -0.00761
Si8 -0.18744 0.03429 0.67353
Si9 0.17970 -0.00711 -0.67251
Si10 0.07635 0.09431 -0.15064
Si11 0.17671 -0.11021 -0.47588
Si12 -0.14951 0.10245 0.46918
Ge1 0.16750 -0.08653 -0.63936
Ge2 -0.09155 -0.10577 0.12073
Ge3 0.19629 -0.29528 -0.03920
Ge4 -0.18166 0.26545 0.01369
Sn1 0.06919 0.11801 0.01836
Sn2 -0.07995 -0.14167 -0.00556
Sn3 0.08059 0.10737 0.02428
Sn4 -0.06425 -0.09357 -0.03723

strain yz -2%
stress 0.7006 -0.3694 -0.3287 -1.9697 -0.3471 0.1790
ε∞ 2.816621 2.851669 2.770231 -0.024623 -0.018186 0.042731
O1 -0.05021 0.04669 -0.06919
O2 0.03256 0.01827 -0.02297
O3 0.08185 0.04050 0.23865
O4 0.02718 -0.03468 0.08035
O5 -0.01328 -0.17402 -0.40743
O6 0.01148 0.15904 0.39822
O7 0.04029 -0.03306 0.06279
O8 -0.03216 -0.01989 0.02286
O9 -0.09097 -0.00508 -0.20606
O10 -0.00572 0.02894 -0.09084
O11 -0.18467 -0.20576 0.13495
O12 0.17163 0.21891 -0.18758
O13 -0.00867 -0.18967 -0.01111
O14 0.01374 0.17865 0.01091
O15 -0.04601 -0.00833 -0.07524
O16 0.04910 -0.00047 0.07494
O17 0.06546 0.19651 -0.32326
O18 -0.05893 -0.24405 0.35477
O19 -0.06981 0.07174 -0.05906
O20 0.06695 0.06139 -0.04017
O21 0.09555 0.04933 0.25335
O22 0.01108 -0.00433 0.09665
O23 0.02344 -0.21859 -0.45957
O24 -0.00071 0.21793 0.41483
O25 0.07468 -0.07015 0.06955
O26 -0.05916 -0.05931 0.01198
O27 -0.10075 -0.04926 -0.24780
O28 -0.01178 0.01694 -0.08867
O29 -0.17319 -0.18473 0.12541
O30 0.17967 0.19860 -0.13304
O31 -0.00517 -0.25979 0.02594
O32 -0.00191 0.24252 0.00079
O33 -0.05741 0.01255 -0.07468
O34 0.04874 -0.04815 0.04518
O35 0.04663 0.24429 -0.36452
O36 -0.05931 -0.25045 0.36978
Si1 0.17206 -0.11313 -0.67525
Si2 0.04100 0.12458 -0.16744
Si3 -0.03444 -0.13370 0.18384
Si4 -0.14267 0.02634 0.52167
Si5 0.12747 -0.02077 -0.49955
Si6 -0.12794 0.37187 -0.00346
Si7 0.12719 -0.35049 0.00257
Si8 0.17344 -0.07006 -0.67698
Si9 -0.16676 0.04064 0.67314
Si10 -0.07217 -0.09546 0.15587
Si11 -0.16043 0.13054 0.49779
Si12 0.13359 -0.12364 -0.49017
Ge1 -0.15267 0.11897 0.64075
Ge2 0.09028 0.11119 -0.12484
Ge3 -0.19832 0.31015 0.04331
Ge4 0.18686 -0.27979 -0.01687
Sn1 -0.05405 -0.12495 -0.02478
Sn2 0.06369 0.14881 0.01661
Sn3 -0.06657 -0.11643 -0.03125
Sn4 0.05022 0.10227 0.04434

strain xz +2%
stress 0.2130 -0.1959 -0.4594 0.3648 2.1402 -0.7367
ε∞ 2.810228 2.845270 2.768094 -0.010509 -0.002743 0.032982
O1 -0.25449 0.05270 -0.17244
O2 -0.33835 -0.07176 0.24984
O3 -0.01607 -0.08663 -0.09447
O4 -0.19221 -0.05646 -0.14364
O5 -0.08288 0.02423 0.30746
O6 0.08526 -0.02582 -0.33307
O7 0.24420 -0.04515 0.16356
O8 0.34133 0.07034 -0.25199
O9 -0.00478 0.09531 0.12205
O10 0.20180 0.04026 0.13612
O11 0.34153 0.21159 -0.18139
O12 -0.28682 -0.19379 0.19638
O13 0.05141 -0.01492 0.05152
O14 -0.04435 0.00967 -0.04138
O15 0.10473 0.03491 0.19100
O16 -0.10792 -0.03840 -0.19683
O17 0.01611 -0.05503 0.13258
O18 -0.01779 0.04641 -0.12920
O19 -0.28796 0.08196 -0.20166
O20 -0.37359 -0.10393 0.29914
O21 -0.00586 -0.10317 -0.10951
O22 -0.22207 -0.04893 -0.15324
O23 -0.08524 -0.01145 0.31610
O24 0.08837 -0.01239 -0.35463
O25 0.25842 -0.07951 0.15108
O26 0.34685 0.09543 -0.26641
O27 0.00815 0.11007 0.11663
O28 0.20485 0.04866 0.14387
O29 0.36061 0.20436 -0.20079
O30 -0.36097 -0.20935 0.20032
O31 0.07459 -0.02809 0.04496
O32 -0.05779 0.03521 -0.05336
O33 0.13820 0.04377 0.24902
O34 -0.08888 -0.03915 -0.22038
O35 0.01717 -0.02989 0.10813
O36 -0.00849 0.04363 -0.12996
Si1 -0.00355 -0.21391 0.21331
Si2 -0.32729 -0.05047 0.46458
Si3 0.34211 0.04605 -0.46083
Si4 0.44054 0.17481 -0.10864
Si5 -0.47545 -0.16451 0.09979
Si6 -0.32369 0.15429 -0.37503
Si7 0.29631 -0.15046 0.41115
Si8 0.02019 -0.21705 0.20922
Si9 -0.02600 0.20694 -0.19765
Si10 0.23376 0.07301 -0.51889
Si11 0.50850 0.20592 -0.07823
Si12 -0.50745 -0.17606 0.10997
Ge1 -0.00030 0.19281 -0.23739
Ge2 -0.23828 -0.09792 0.51707
Ge3 -0.21151 0.22468 -0.45708
Ge4 0.21788 -0.21589 0.47239
Sn1 0.07531 0.11610 -0.14883
Sn2 -0.08497 -0.12357 0.16015
Sn3 0.09270 0.12882 -0.15805
Sn4 -0.07588 -0.10829 0.13756

strain xz -2%
stress -0.3251 0.1432 0.3503 -0.3463 -2.1381 0.7177
ε∞ 2.814649 2.848356 2.774296 -0.016579 -0.030424 0.043962
O1 0.27938 -0.06056 0.18936
O2 0.30904 0.06280 -0.22871
O3 0.01659 0.08935 0.09207
O4 0.21148 0.06265 0.14980
O5 0.07691 -0.02500 -0.29122
O6 -0.07750 0.02607 0.31449
O7 -0.26762 0.05242 -0.17961
O8 -0.31098 -0.06160 0.23051
O9 0.00549 -0.09919 -0.12314
O10 -0.22296 -0.04039 -0.14516
O11 -0.32773 -0.19981 0.16816
O12 0.28071 0.18475 -0.18421
O13 -0.04901 0.01297 -0.05346
O14 0.04182 -0.00739 0.04378
O15 -0.10331 -0.03923 -0.20118
O16 0.10680 0.04223 0.20846
O17 -0.00913 0.05202 -0.12555
O18 0.00663 -0.04722 0.12865
O19 0.31457 -0.08637 0.22716
O20 0.34661 0.09707 -0.27072
O21 0.01018 0.09932 0.10542
O22 0.24671 0.05084 0.16413
O23 0.07121 0.00852 -0.28674
O24 -0.07501 0.01289 0.32497
O25 -0.28652 0.08898 -0.17180
O26 -0.31894 -0.09118 0.23554
O27 -0.01291 -0.10550 -0.11253
O28 -0.22854 -0.04977 -0.15326
O29 -0.34346 -0.19280 0.18369
O30 0.34518 0.19797 -0.18303
O31 -0.07554 0.02259 -0.04572
O32 0.05698 -0.03271 0.05415
O33 -0.14386 -0.04790 -0.26508
O34 0.09369 0.04242 0.23543
O35 -0.00650 0.03614 -0.11136
O36 -0.00062 -0.04710 0.13151
Si1 0.00271 0.20754 -0.20596
Si2 0.28822 0.03695 -0.46300
Si3 -0.30547 -0.03165 0.45678
Si4 -0.44872 -0.16264 0.09284
Si5 0.47852 0.14758 -0.08304
Si6 0.35162 -0.16244 0.37675
Si7 -0.32657 0.15858 -0.41170
Si8 -0.01825 0.21451 -0.20664
Si9 0.02348 -0.20653 0.19565
Si10 -0.19235 -0.06098 0.51741
Si11 -0.51242 -0.19090 0.05346
Si12 0.51089 0.16030 -0.08784
Ge1 -0.00018 -0.18760 0.22851
Ge2 0.20070 0.08977 -0.51168
Ge3 0.24684 -0.23078 0.45242
Ge4 -0.25289 0.22206 -0.47058
Sn1 -0.05850 -0.11742 0.15114
Sn2 0.06681 0.12356 -0.15838
Sn3 -0.07390 -0.12720 0.15977
Sn4 0.05959 0.10899 -0.14070

strain xy +2%
stress 0.1995 -0.4562 0.2433 -0.1776 -0.7275 2.5584
ε∞ 2.814481 2.844940 2.772010 -0.016682 -0.020512 0.053693
O1 -0.22338 0.16392 0.04113
O2 -0.23187 -0.20106 -0.06265
O3 0.09385 -0.23269 -0.07115
O4 -0.22690 0.19208 -0.07336
O5 0.04290 0.05019 -0.00035
O6 -0.03873 -0.04899 0.00243
O7 0.21549 -0.15571 -0.03237
O8 0.22843 0.19768 0.06743
O9 -0.12405 0.25656 0.08494
O10 0.23309 -0.25671 0.05288
O11 0.03346 0.02373 0.18414
O12 -0.00113 0.02619 -0.17238
O13 0.00138 0.57270 0.01981
O14 -0.01812 -0.51752 -0.02512
O15 0.03362 0.03519 0.05066
O16 -0.03644 -0.03457 -0.05120
O17 -0.04212 -0.04287 -0.06592
O18 0.01531 0.03038 0.06932
O19 -0.23187 0.20617 0.05994
O20 -0.20241 -0.17267 -0.09722
O21 0.08470 -0.25161 -0.08627
O22 -0.26828 0.25321 -0.06157
O23 0.04673 0.03472 -0.03392
O24 -0.04482 -0.04877 0.01010
O25 0.24721 -0.21108 -0.07283
O26 0.21435 0.21019 0.08037
O27 -0.10030 0.27206 0.09297
O28 0.24828 -0.24929 0.06022
O29 0.05064 0.04561 0.17612
O30 -0.04737 -0.04041 -0.17938
O31 0.02545 0.55853 0.01371
O32 -0.04950 -0.51650 -0.00957
O33 0.03224 0.03443 0.05009
O34 -0.02631 -0.01282 -0.04452
O35 -0.02536 -0.04657 -0.06233
O36 0.02904 0.04505 0.07117
Si1 -0.44773 0.24644 -0.23885
Si2 0.40238 -0.38377 -0.10795
Si3 -0.40866 0.38332 0.09440
Si4 -0.16155 -0.35358 0.16680
Si5 0.25390 0.30887 -0.15369
Si6 0.40358 0.36907 0.14538
Si7 -0.38691 -0.38060 -0.15033
Si8 -0.44996 0.23942 -0.25138
Si9 0.45800 -0.23720 0.24455
Si10 -0.36502 0.42753 0.14216
Si11 -0.21916 -0.29609 0.18753
Si12 0.24174 0.26644 -0.16216
Ge1 0.38033 -0.24772 0.21339
Ge2 0.31530 -0.46740 -0.14580
Ge3 0.32068 0.41037 0.22138
Ge4 -0.27938 -0.45265 -0.19891
Sn1 -0.01702 -0.27324 0.08704
Sn2 0.01337 0.26982 -0.08959
Sn3 0.00233 -0.25661 0.09014
Sn4 0.00652 0.25881 -0.07942

strain xy -2%
stress -0.3593 0.3257 -0.3025 0.1899 0.7270 -2.5569
ε∞ 2.810525 2.849548 2.769866 -0.010133 -0.012497 0.023181
O1 0.19547 -0.14246 -0.04212
O2 0.26302 0.22595 0.05991
O3 -0.08789 0.22011 0.06707
O4 0.21191 -0.16648 0.06527
O5 -0.04460 -0.04709 0.00066
O6 0.04026 0.04622 -0.00398
O7 -0.18837 0.13457 0.03358
O8 -0.25894 -0.22224 -0.06484
O9 0.11826 -0.24360 -0.08374
O10 -0.21161 0.22895 -0.04684
O11 -0.04689 -0.02539 -0.19614
O12 0.01476 -0.02473 0.18334
O13 -0.00828 -0.57609 -0.02641
O14 0.02242 0.52462 0.03139
O15 -0.02492 -0.03759 -0.04241
O16 0.02741 0.03661 0.04278
O17 0.05721 0.04845 0.06653
O18 -0.02982 -0.03736 -0.06451
O19 0.20243 -0.17779 -0.05350
O20 0.23444 0.19875 0.10144
O21 -0.07399 0.23064 0.07810
O22 0.24625 -0.22471 0.05624
O23 -0.05128 -0.03375 0.04131
O24 0.04785 0.04594 -0.01813
O25 -0.22086 0.18728 0.06646
O26 -0.24255 -0.23954 -0.08792
O27 0.08744 -0.24833 -0.08384
O28 -0.22750 0.22151 -0.05467
O29 -0.06572 -0.05073 -0.18789
O30 0.06211 0.04423 0.19082
O31 -0.03772 -0.57341 -0.02346
O32 0.05733 0.53107 0.01695
O33 -0.02642 -0.03675 -0.04109
O34 0.02234 0.01490 0.03778
O35 0.04178 0.06115 0.05238
O36 -0.04665 -0.05919 -0.06219
Si1 0.44590 -0.21170 0.23504
Si2 -0.37033 0.37142 0.11546
Si3 0.37685 -0.36976 -0.10459
Si4 0.17250 0.34599 -0.17531
Si5 -0.26639 -0.30801 0.16289
Si6 -0.43626 -0.38411 -0.13256
Si7 0.42076 0.39291 0.13740
Si8 0.45147 -0.20164 0.24331
Si9 -0.45897 0.19871 -0.23658
Si10 0.32953 -0.41698 -0.14830
Si11 0.23200 0.28945 -0.19686
Si12 -0.25175 -0.26421 0.17227
Ge1 -0.38193 0.22089 -0.20955
Ge2 -0.27860 0.46071 0.15308
Ge3 -0.35336 -0.42141 -0.21151
Ge4 0.31535 0.46288 0.19141
Sn1 0.04675 0.27303 -0.09378
Sn2 -0.04145 -0.26896 0.10002
Sn3 0.02340 0.25202 -0.09365
Sn4 -0.03415 -0.25498 0.08347
```

For the strain xx, ε∞ xx has the slope (2.824019 − 2.800180)/0.02 = 1.1919. The slope of the inverse is −ε∞⁻¹ (slope) ε∞⁻¹. Here and for the indices, ε∞ is the unstrained one of the permittivity's run, from a mesh of 4×3×1, whose xx, yy, zz, yz, xz and xy are 2.8131, 2.8467, 2.7716, -0.0137, -0.0168, 0.0384. With the light's pairs xx, yy, zz, yz, xz and xy as rows and the strains as columns, and averaged over the symmetry, p with the atoms held is:

```
-0.151   0.045   0.022   0.027   0.012  -0.010
 0.037  -0.112   0.051   0.028   0.008   0.017
 0.043   0.061  -0.154  -0.006   0.019  -0.006
 0.005   0.012   0.016  -0.071  -0.018   0.020
 0.001   0.014   0.024  -0.009  -0.088   0.025
 0.008   0.032   0.006   0.025   0.033  -0.095
```

The strain's forces shift the atoms by the inverse of the force constants times those forces, and the Raman tensors turn the shifts into a further change of ε∞, 4π/V times their product. That adds:

```
 0.377   0.222   0.257  -0.055  -0.023   0.080
 0.203   0.331   0.233   0.038   0.016  -0.017
 0.200   0.212   0.338   0.021   0.007  -0.007
-0.020   0.048   0.022   0.056   0.006  -0.036
-0.005  -0.007  -0.021   0.007   0.070  -0.027
 0.044   0.001   0.024  -0.020  -0.049   0.107
```

So the whole tensor is:

```
 0.226   0.267   0.278  -0.027  -0.011   0.070
 0.239   0.219   0.284   0.066   0.025   0.000
 0.243   0.273   0.184   0.015   0.026  -0.013
-0.015   0.060   0.039  -0.014  -0.012  -0.016
-0.005   0.008   0.003  -0.003  -0.018  -0.002
 0.052   0.033   0.030   0.005  -0.016   0.011
```

The strain xx was repeated from a mesh of 6×4×2, which returned these values of ε∞ for its two senses:

```
2.825482 2.844076 2.768694 -0.014026 -0.016907 0.037780
2.801681 2.850008 2.775160 -0.013281 -0.016701 0.038866
```

Its largest entry is p₂₃ = 0.284. The tests of the frequencies move the ions' part by up to 0.0023, and the Raman tensors' error by up to 0.0005. That repeat moves its column by up to 0.0004. In quadrature, and rounded up, that is ±0.003. The cutoff and the size of the strains weren't tested.

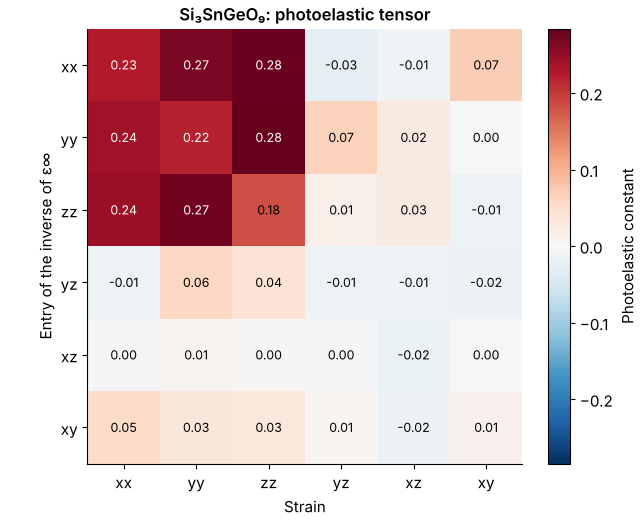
The photoelastic constants of ordering F1-28 (P1), with the atoms free: the change of each entry of the inverse of ε∞ for each strain.

The same stresses and forces give the elastic constants in GPa, with the atoms free:

```
 83.5   19.3   12.1  -11.6   -2.3   -3.1
 19.3   59.5    8.6   -3.7   -5.0   -0.2
 12.1    8.6   42.9    0.3   -3.7   -8.4
-11.6   -3.7    0.3   29.0    4.1   -4.2
 -2.3   -5.0   -3.7    4.1   24.2   -7.5
 -3.1   -0.2   -8.4   -4.2   -7.5   31.8
```

Their inverse gives the strains for a pressure of 1 GPa as -0.7200, -1.2425, -2.1241, -0.4371, -0.8529, -0.8976%. Through p, ε∞ then changes by 0.08955, 0.08922 and 0.07069 along x, y and z, and over 2n that is 0.02670, 0.02644 and 0.02123 in the index for each GPa.

Sound bends light in proportion to n⁶p²/ρv³. The density ρ is 3510 kg/m³, and the speed v of a compression along each axis, taken as √(C/ρ) with that axis's own constant, is 4878, 4116 and 3497 m/s. With the light's polarisation as rows and the sound's direction as columns, the figures in 10⁻¹⁵ s³/kg are:

```
 2.79   6.49  11.48
 3.24   4.52  12.40
 3.09   6.48   4.79
```

That leaves out the coupling to shear waves along an axis of low symmetry.

The error bars are numerical, and rounded up. They leave out the functional's own error, which is usually the larger, and all effects of temperature.

These are this log's own runs. The modes and the unstrained crystal's tensors are from those of the earlier logs, whose wall times name their builds.

```
Our DFT code, r²SCAN+rVV10, the stress and forces of a strained cell: 56 atoms (P1 at rest), 6×4×2 k-points, 500 eV, 25 s (median of 12 runs) on one NVIDIA H100 GPU
Our DFT code, r²SCAN, ε∞ of a strained cell: 56 atoms (P1 at rest), 4×3×1 k-points, 500 eV, 69 s (median of 12 runs) on one NVIDIA H100 GPU; the unmoved cell's ε∞ took 5 s, but in a newer build
Our DFT code, r²SCAN, ε∞ of a strained cell, from a finer mesh: 56 atoms (P1 at rest), 6×4×2 k-points, 500 eV, 3.8 min (median of 2 runs) on one NVIDIA H100 GPU
```
